# Polymorphs under pressure: TiBe2Se3O10, polymorph S1

DFT here is VASP in r²SCAN+rVV10.

The nominal charges in TiBe2Se3O10 are Ti +4, Be +2, Se +4 and O -2.

## The polymorphs of TiBe2Se3O10 under pressure

Pressure favours the denser polymorph, since its free energy rises at a rate equal to its volume. All are counted from S1, which has the lowest free energy at 300 K among those calculated in DFT, though it need not have the lowest static energy. To first order, one that lies ΔF above it and differs in volume by ΔV overtakes it at P = −ΔF/ΔV, where one GPa times one Å³ is 6.2415 meV. The static energy ΔE gives a second estimate, without vibrations or the orderings' entropy.

No new runs are needed for this. A static energy is that of the polymorph's lowest state, as it was relaxed for the ranking in r²SCAN+rVV10, with no spin–orbit coupling, and a volume is the mean over its states by their shares at 300 K. The free energies are those of the polymorphs' ranking, which adds the learned potential's harmonic vibrations and the orderings' entropy to DFT's energies. A relaxation settles a volume only roughly, so a ΔV within a chosen 0.5%, here 0.066 Å³/atom, is taken to leave the crossing unresolved.

| polymorph | volume (Å³/atom) | ΔV (Å³/atom) | ΔF at 300 K (meV/atom) | static ΔE (meV/atom) | crossing at 300 K (GPa) | static crossing (GPa) |
| --- | --- | --- | --- | --- | --- | --- |
| S1 | 13.251 | 0.000 | 0.00 | 0.00 | — | — |
| S2 | 12.080 | -1.171 | +0.32 | +2.62 | 0.04 | 0.36 |
| S12 | 12.686 | -0.565 | +1.29 | +8.13 | 0.37 | 2.31 |
| S6 | 13.273 | +0.022 | +1.60 | +7.70 | unresolved | unresolved |
| S5 | 13.319 | +0.068 | +1.87 | +7.53 | none | none |
| S9 | 13.093 | -0.158 | +2.11 | +9.49 | 2.14 | above 6.6 |
| S3 | 12.804 | -0.447 | +2.52 | +5.24 | 0.90 | 1.88 |
| S13 | 13.031 | -0.220 | +2.58 | +9.16 | 1.88 | above 6.6 |
| S15 | 13.073 | -0.178 | +2.80 | +9.99 | 2.52 | above 6.6 |
| S4 | 13.343 | +0.092 | +3.08 | +8.96 | none | none |
| S8 | 13.014 | -0.237 | +6.57 | +9.59 | 4.44 | 6.48 |
| S7 | 12.878 | -0.373 | +6.90 | +10.10 | 2.96 | 4.34 |
| S424 | 12.446 | -0.805 | +27.25 | +30.15 | 5.42 | 6.00 |

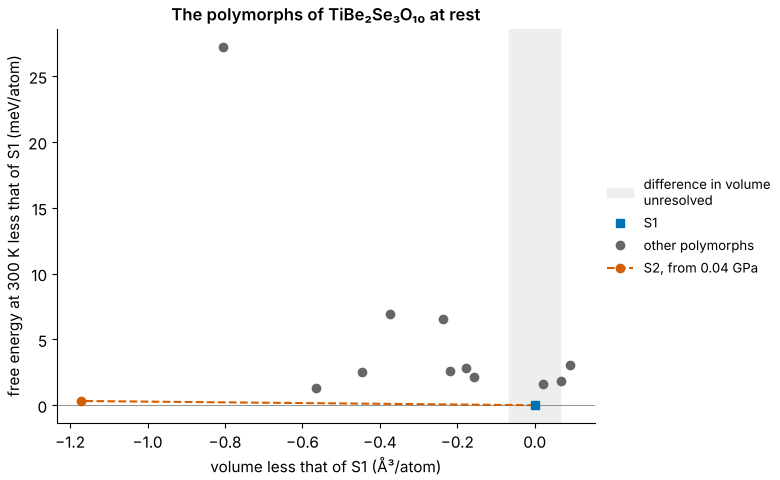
Each polymorph's free energy at 300 K against its static volume, both counted from those of S1. Pressure favours the points to the left. A dashed line leads to each polymorph that takes over, and its steepness is proportional to the pressure at which it does.

First order neglects that two polymorphs may compress differently, so it holds only at a pressure that is small beside the bulk modulus. That of S1 is 33.1 GPa, and the order is followed to a fifth of it, 6.6 GPa. At 300 K, S2 takes over from S1 at 0.32/(1.171 × 6.2415) = 0.04 GPa. Moving their difference in volume by 0.066 either way makes that 0.04 to 0.05 GPa, and each meV per atom of error in their free energies moves it by 0.14 GPa.

### How far to trust it

The thermal terms are the learned potential's and harmonic, which is poor for a polymorph with soft modes, and nothing here measures their error. The volumes are static ones at rest, so thermal expansion is left out. Only polymorphs that were calculated in DFT are compared, so a denser one that is high at rest would be missed, and so would decomposition into other compounds.
